# Charges and bonding: BaTi4Ge8, polymorph S1

BaTi4Ge8 is treated as an alloy, with no charges.

It is one ordered structure, in space group Amm2.

Bader's analysis divides space at the surfaces across which the electron density has no gradient, so that each nucleus has a basin. The basins were found in the density of all electrons, rebuilt from the projector-augmented waves, with the weights of Yu and Trinkle in critic2. The smooth valence density was then added up in them, since a grid can't resolve the cusps at the nuclei.

The cell has 26 atoms, and these vectors in Å, which fix the axes x, y and z and all fractional coordinates: a₁ = (0.0000, -3.6734, 0.0000); a₂ = (7.2434, 0.0000, 0.0000); a₃ = (0.0000, 1.8367, 18.0407). The density is that of r²SCAN+rVV10 in VASP at 600 eV, on a 9×5×2 mesh of k-points, and is tabulated on a grid of 54×108×270 points.

```
       N       E                     dE             d eps       ncg     rms          rms(c)
DAV:   1    -0.407292899579E+03   -0.40729E+03   -0.22217E+01 18560   0.434E+01    0.107E+01
DAV:   2    -0.442273404252E+03   -0.34981E+02   -0.11872E+02 20808   0.773E+01    0.368E+01
DAV:   3    -0.403341769001E+03    0.38932E+02   -0.80393E+01 20192   0.587E+01    0.127E+01
DAV:   4    -0.402242882407E+03    0.10989E+01   -0.15817E+01 20064   0.243E+01    0.587E+00
DAV:   5    -0.402100557051E+03    0.14233E+00   -0.42679E+00 20944   0.126E+01    0.366E+00
DAV:   6    -0.402018866478E+03    0.81691E-01   -0.12075E+00 21208   0.698E+00    0.275E+00
DAV:   7    -0.401940298233E+03    0.78568E-01   -0.94299E-01 19096   0.534E+00    0.122E+00
DAV:   8    -0.401962313225E+03   -0.22015E-01   -0.26639E-01 18984   0.455E+00    0.104E+00
DAV:   9    -0.401965494206E+03   -0.31810E-02   -0.84052E-02 21608   0.271E+00    0.763E-01
DAV:  10    -0.401965253609E+03    0.24060E-03   -0.50435E-02 20648   0.200E+00    0.235E-01
DAV:  11    -0.401966595063E+03   -0.13415E-02   -0.19362E-02 19016   0.161E+00    0.216E-01
DAV:  12    -0.401966371279E+03    0.22378E-03   -0.69325E-03 21128   0.756E-01    0.151E-01
DAV:  13    -0.401966470099E+03   -0.98820E-04   -0.21157E-03 21216   0.324E-01    0.989E-02
DAV:  14    -0.401966422958E+03    0.47141E-04   -0.90432E-04 19184   0.253E-01    0.307E-02
DAV:  15    -0.401966446473E+03   -0.23515E-04   -0.35161E-04 18624   0.122E-01    0.234E-02
DAV:  16    -0.401966447639E+03   -0.11660E-05   -0.11290E-04 11664   0.744E-02    0.141E-02
DAV:  17    -0.401966448071E+03   -0.43225E-06   -0.44142E-05  9080   0.634E-02
   1 F= -.40196645E+03 E0= -.40194158E+03  d E =-.497345E-01
```

This is critic2's table, with the atoms in order of atomic number. Volumes are in bohr³, each of 0.14818 Å³. The last column has the valence electrons in each basin, and the columns cp, ncp and mult, which label the sites, aren't used. Nor are Pop and Lap, the sums of the whole density and its Laplacian, which the cusps spoil.

```
* Integrated atomic properties
# Integrable properties 1 to 4
# Id   cp   ncp   Name  Z   mult     Volume            Pop             Lap          electrons
  1    1    1      Ti   22  --   7.93328972E+01  2.04643373E+01 -3.57312147E-02  1.07149500E+01
  2    2    2      Ti   22  --   7.80147184E+01  2.06952717E+01 -1.28986959E-01  1.07777725E+01
  3    3    3      Ti   22  --   7.63520543E+01  2.28881308E+01  4.28083584E-01  1.07900575E+01
  4    4    4      Ti   22  --   7.29874593E+01  2.06550970E+01 -9.34244276E-02  1.07295797E+01
  5    5    5      Ti   22  --   7.15124794E+01  2.02700917E+01 -6.64657800E-02  1.07237112E+01
  6    6    2      Ti   22  --   7.80147184E+01  2.06952717E+01 -1.28986959E-01  1.07777725E+01
  7    7    6      Ti   22  --   8.38367779E+01  2.06958450E+01  5.12729817E-01  1.07823685E+01
  8    8    4      Ti   22  --   7.29874593E+01  2.06550970E+01 -9.34244276E-02  1.07295797E+01
  9    9    7      Ge   32  --   1.43672795E+02  3.16598647E+01 -1.22000793E-02  1.47571792E+01
  10   10   8      Ge   32  --   1.39548993E+02  3.31751147E+01 -4.87522832E-01  1.52285072E+01
  11   11   9      Ge   32  --   1.65336530E+02  3.13090555E+01  9.44670562E-02  1.46435190E+01
  12   12   10     Ge   32  --   1.64888190E+02  3.15611055E+01  1.85700415E-01  1.45934567E+01
  13   13   11     Ge   32  --   1.48091036E+02  3.17233203E+01  1.06423329E-01  1.51329073E+01
  14   14   12     Ge   32  --   1.28630341E+02  3.17832600E+01  2.47064997E-01  1.48063381E+01
  15   15   13     Ge   32  --   1.20062494E+02  3.21881157E+01 -2.06488250E-01  1.44920622E+01
  16   16   14     Ge   32  --   1.19853421E+02  3.14752834E+01  8.29418825E-02  1.44830178E+01
  17   17   7      Ge   32  --   1.43672795E+02  3.16598647E+01 -1.22000792E-02  1.47571792E+01
  18   18   15     Ge   32  --   1.42046236E+02  3.46276016E+01 -5.46331275E-01  1.51646247E+01
  19   19   9      Ge   32  --   1.65336530E+02  3.13090555E+01  9.44670563E-02  1.46435190E+01
  20   20   10     Ge   32  --   1.64888190E+02  3.15611055E+01  1.85700415E-01  1.45934567E+01
  21   21   11     Ge   32  --   1.48091036E+02  3.17233203E+01  1.06423329E-01  1.51329073E+01
  22   22   16     Ge   32  --   1.32746472E+02  3.19284881E+01  2.62145150E-01  1.48680468E+01
  23   23   17     Ge   32  --   1.19470007E+02  3.11945191E+01 -1.96181112E-01  1.44979920E+01
  24   24   14     Ge   32  --   1.19853421E+02  3.14752834E+01  8.29418825E-02  1.44830178E+01
  25   25   18     Ba   56  --   1.81452388E+02  5.26045751E+01 -2.66043183E-01  8.83324067E+00
  26   26   19     Ba   56  --   1.78699518E+02  5.30587069E+01 -1.15102335E-01  8.86324011E+00
------------------------------------------------------------------------------------------------
  Sum                            3.23937896E+03  7.83036782E+02  4.55954718E-13  3.40000003E+02
```

critic2 took 4.9 s, reading the grids included, with 16 threads (AMD EPYC).

The basins hold 340.000 of the cell's 340 valence electrons, and fill 480.03 of its 480.03 Å³. An atom's charge is the valence count that the calculation gives it, less the electrons N in its basin. Its radius is that of a sphere of the basin's volume.

| Site | Atoms | Fractional position | Valence | N | Charge (e) | Volume (Å³) | Radius (Å) |
| --- | --- | --- | --- | --- | --- | --- | --- |
| Ba1 | 1 | 0.249 0.500 0.498 | 10 | 8.833 | +1.167 | 26.89 | 1.86 |
| Ba2 | 1 | 0.287 0.000 0.573 | 10 | 8.863 | +1.137 | 26.48 | 1.85 |
| Ti1 | 1 | 0.641 0.500 0.282 | 12 | 10.715 | +1.285 | 11.76 | 1.41 |
| Ti2 | 2 | 0.446 0.748 0.891 | 12 | 10.778 | +1.222 | 11.56 | 1.40 |
| Ti3 | 1 | 0.892 0.500 0.785 | 12 | 10.790 | +1.210 | 11.31 | 1.39 |
| Ti4 | 2 | 0.026 0.751 0.052 | 12 | 10.730 | +1.270 | 10.82 | 1.37 |
| Ti5 | 1 | 0.639 0.000 0.279 | 12 | 10.724 | +1.276 | 10.60 | 1.36 |
| Ti6 | 1 | 0.886 0.000 0.772 | 12 | 10.782 | +1.218 | 12.42 | 1.44 |
| Ge1 | 2 | 0.163 0.754 0.327 | 14 | 14.757 | -0.757 | 21.29 | 1.72 |
| Ge2 | 1 | 0.962 0.500 0.924 | 14 | 15.229 | -1.229 | 20.68 | 1.70 |
| Ge3 | 2 | 0.827 0.687 0.654 | 14 | 14.643 | -0.643 | 24.50 | 1.80 |
| Ge4 | 2 | 0.709 0.822 0.418 | 14 | 14.594 | -0.594 | 24.43 | 1.80 |
| Ge5 | 2 | 0.373 0.746 0.746 | 14 | 15.133 | -1.133 | 21.94 | 1.74 |
| Ge6 | 1 | 0.510 0.500 0.019 | 14 | 14.806 | -0.806 | 19.06 | 1.66 |
| Ge7 | 1 | 0.085 0.500 0.170 | 14 | 14.492 | -0.492 | 17.79 | 1.62 |
| Ge8 | 2 | 0.584 0.750 0.167 | 14 | 14.483 | -0.483 | 17.76 | 1.62 |
| Ge9 | 1 | 0.957 0.000 0.915 | 14 | 15.165 | -1.165 | 21.05 | 1.71 |
| Ge10 | 1 | 0.507 0.000 0.014 | 14 | 14.868 | -0.868 | 19.67 | 1.67 |
| Ge11 | 1 | 0.084 0.000 0.168 | 14 | 14.498 | -0.498 | 17.70 | 1.62 |

For an error bar the charges were found again in r²SCAN with lighter settings: 500 eV, a 6×3×2 mesh, a grid of 48×90×216 points and no rVV10.

```
* Integrated atomic properties
# Integrable properties 1 to 4
# Id   cp   ncp   Name  Z   mult     Volume            Pop             Lap          electrons
  1    1    1      Ti   22  --   7.94774049E+01  2.48805692E+01 -2.43255309E-01  1.07153870E+01
  2    2    2      Ti   22  --   7.81489846E+01  1.94830545E+01  2.56695957E-02  1.07794902E+01
  3    3    3      Ti   22  --   7.62096620E+01  2.01292785E+01 -3.97837774E-02  1.07836609E+01
  4    4    4      Ti   22  --   7.29187481E+01  1.96747827E+01 -5.31988878E-02  1.07265079E+01
  5    5    5      Ti   22  --   7.11587038E+01  2.11073692E+01  6.47350872E-02  1.07136731E+01
  6    6    2      Ti   22  --   7.81489846E+01  1.94830545E+01  2.56695957E-02  1.07794902E+01
  7    7    6      Ti   22  --   8.39878604E+01  2.06191259E+01 -2.66811757E-01  1.07829518E+01
  8    8    4      Ti   22  --   7.29187481E+01  1.96747827E+01 -5.31988878E-02  1.07265079E+01
  9    9    7      Ge   32  --   1.44092072E+02  3.16463302E+01 -2.83383402E-01  1.47649479E+01
  10   10   8      Ge   32  --   1.39394785E+02  3.19077382E+01  4.78161575E-03  1.52272137E+01
  11   11   9      Ge   32  --   1.65136729E+02  3.16423778E+01 -2.78188734E-01  1.46460192E+01
  12   12   10     Ge   32  --   1.64526320E+02  4.12242097E+01  7.56250842E-03  1.45865836E+01
  13   13   11     Ge   32  --   1.48433897E+02  3.54966757E+01  2.97792747E-01  1.51384878E+01
  14   14   12     Ge   32  --   1.28712666E+02  3.18255343E+01  1.43637225E-01  1.48091021E+01
  15   15   13     Ge   32  --   1.20017912E+02  3.42405477E+01  5.24305725E-01  1.44876085E+01
  16   16   14     Ge   32  --   1.20024039E+02  3.12589901E+01 -2.70419517E-02  1.44920969E+01
  17   17   7      Ge   32  --   1.44092072E+02  3.16463302E+01 -2.83383402E-01  1.47649479E+01
  18   18   15     Ge   32  --   1.42004946E+02  3.20234498E+01  4.65805932E-01  1.51660299E+01
  19   19   9      Ge   32  --   1.65136729E+02  3.16423778E+01 -2.78188734E-01  1.46460192E+01
  20   20   10     Ge   32  --   1.64526320E+02  4.12242097E+01  7.56250811E-03  1.45865836E+01
  21   21   11     Ge   32  --   1.48433897E+02  3.54966757E+01  2.97792747E-01  1.51384878E+01
  22   22   16     Ge   32  --   1.32685791E+02  3.40543401E+01 -8.93094087E-01  1.48669054E+01
  23   23   17     Ge   32  --   1.19400316E+02  3.48654930E+01  3.82415541E-01  1.44929958E+01
  24   24   14     Ge   32  --   1.20024039E+02  3.12589901E+01 -2.70419517E-02  1.44920969E+01
  25   25   18     Ba   56  --   1.81255742E+02  5.41763870E+01  6.80912033E-01  8.82724113E+00
  26   26   19     Ba   56  --   1.78511593E+02  5.58317677E+01 -2.02071979E-01  8.85898328E+00
------------------------------------------------------------------------------------------------
  Sum                            3.23937896E+03  8.16514442E+02 -6.75268175E-12  3.40000020E+02
```

critic2 took 2.1 s, reading the grids included, with 16 threads (Intel(R) Xeon(R) Processor @ 2.80GHz).

The error bar is the size of the change in each element's mean. It covers the settings, but neither the functional nor the choice of how to divide space.

| Element | First run (e) | Lighter settings (e) | ± |
| --- | --- | --- | --- |
| Ba | +1.152 | +1.157 | 0.005 |
| Ti | +1.247 | +1.249 | 0.002 |
| Ge | -0.767 | -0.769 | 0.002 |

Hirshfeld's rule divides space otherwise. It shares the density at each point among the atoms in proportion to their free, neutral densities, and usually gives smaller charges. Here it was applied to the smooth valence density of the first run.

```
* Integrated atomic properties
# Integrable properties 1 to 4
# Id   cp   ncp   Name  Z   mult     Volume            Pop             Lap          electrons
  1    1    1      Ti   22  --   1.22820201E+02  2.16838203E+01  1.03957439E+00  1.19753685E+01
  2    2    2      Ti   22  --   1.14776848E+02  2.18544952E+01  8.56855583E-01  1.19742620E+01
  3    3    3      Ti   22  --   1.14279719E+02  2.40615237E+01  8.43848458E-01  1.20045230E+01
  4    4    4      Ti   22  --   1.10477685E+02  2.18953127E+01  1.06104980E+00  1.20152983E+01
  5    5    5      Ti   22  --   1.11489107E+02  2.15406096E+01  1.13090883E+00  1.20433108E+01
  6    6    2      Ti   22  --   1.14776848E+02  2.18544952E+01  8.56855583E-01  1.19742620E+01
  7    7    6      Ti   22  --   1.24386487E+02  2.18288095E+01  7.99193550E-01  1.19497021E+01
  8    8    4      Ti   22  --   1.10477685E+02  2.18953127E+01  1.06104980E+00  1.20152983E+01
  9    9    7      Ge   32  --   1.18224401E+02  3.09527117E+01 -6.46035023E-01  1.40271214E+01
  10   10   8      Ge   32  --   1.03461087E+02  3.20139626E+01 -8.18812904E-01  1.40296974E+01
  11   11   9      Ge   32  --   1.33881450E+02  3.07107835E+01 -7.41616613E-01  1.40247175E+01
  12   12   10     Ge   32  --   1.34808180E+02  3.10171621E+01 -7.10660984E-01  1.40314048E+01
  13   13   11     Ge   32  --   1.12647527E+02  3.06688245E+01 -8.00872031E-01  1.40461524E+01
  14   14   12     Ge   32  --   1.05194460E+02  3.10057265E+01 -6.56297995E-01  1.39995813E+01
  15   15   13     Ge   32  --   1.05824730E+02  3.16984365E+01 -4.48730989E-01  1.39840399E+01
  16   16   14     Ge   32  --   1.05480892E+02  3.09886727E+01 -4.38609382E-01  1.39775325E+01
  17   17   7      Ge   32  --   1.18224401E+02  3.09527117E+01 -6.46035023E-01  1.40271214E+01
  18   18   15     Ge   32  --   1.05963028E+02  3.35209225E+01 -8.29326057E-01  1.40219180E+01
  19   19   9      Ge   32  --   1.33881450E+02  3.07107835E+01 -7.41616613E-01  1.40247175E+01
  20   20   10     Ge   32  --   1.34808180E+02  3.10171621E+01 -7.10660984E-01  1.40314048E+01
  21   21   11     Ge   32  --   1.12647527E+02  3.06688245E+01 -8.00872031E-01  1.40461524E+01
  22   22   16     Ge   32  --   1.06897981E+02  3.10949531E+01 -6.82123082E-01  1.40051544E+01
  23   23   17     Ge   32  --   1.05333535E+02  3.07017648E+01 -4.42686913E-01  1.39857810E+01
  24   24   14     Ge   32  --   1.05480892E+02  3.09886727E+01 -4.38609382E-01  1.39775325E+01
  25   25   18     Ba   56  --   2.39331502E+02  5.36301118E+01  1.45348550E+00  9.89011678E+00
  26   26   19     Ba   56  --   2.33803159E+02  5.40802165E+01  1.45074451E+00  9.91783229E+00
------------------------------------------------------------------------------------------------
  Sum                            3.23937896E+03  7.83036782E+02  5.96955818E-11  3.40000003E+02
```

critic2 took 14.2 s, reading the grids included, with 16 threads (AMD EPYC).

| Element | Valence | Mean N | Hirshfeld charge (e) | Bader charge (e) |
| --- | --- | --- | --- | --- |
| Ba | 10 | 9.904 | +0.096 | +1.152 |
| Ti | 12 | 11.994 | +0.006 | +1.247 |
| Ge | 14 | 14.015 | -0.015 | -0.767 |

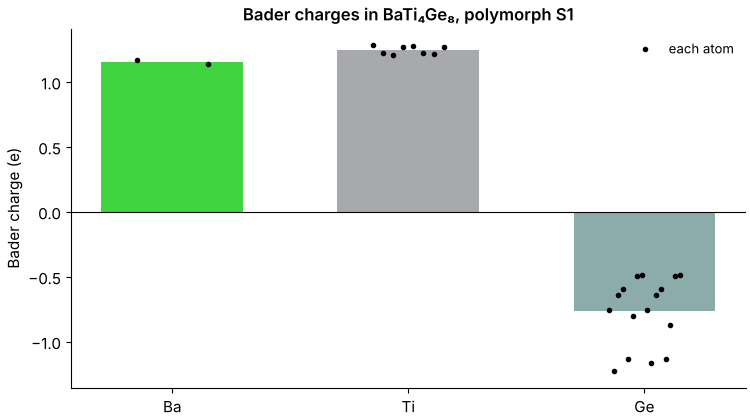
The Bader charge of each atom (dots) and each element's mean (bars).

Neighbours are pairs with no third atom in the sphere that they span, and within 1.2 times either atom's nearest distance, with each distance scaled by the two covalent radii. A contact with under a fifth of the density of the densest one between the same elements is left out, as is one whose line dips twice. Along each pair's straight line the density of all electrons was interpolated, and its least value found. That lies close to the bond critical point of an unbent bond. It is low where closed shells touch, and higher where electrons are shared. Its place divides the distance into two radii.

| Pair | Distance (Å) | In the cell | Least density (e/Å³) | First radius (Å) | Second radius (Å) |
| --- | --- | --- | --- | --- | --- |
| Ge1–Ge4 | 2.508 | 4 | 0.420 | 1.25 | 1.25 |
| Ge3–Ge5 | 2.516 | 4 | 0.417 | 1.26 | 1.26 |
| Ge2–Ge6 | 2.520 | 2 | 0.396 | 1.26 | 1.26 |
| Ge10–Ge9 | 2.566 | 2 | 0.371 | 1.28 | 1.28 |
| Ge11–Ge8 | 2.579 | 4 | 0.373 | 1.29 | 1.29 |
| Ge7–Ge8 | 2.580 | 4 | 0.371 | 1.29 | 1.29 |
| Ge4–Ge4 | 2.585 | 1 | 0.381 | 1.29 | 1.29 |
| Ge3–Ge3 | 2.712 | 1 | 0.318 | 1.36 | 1.36 |
| Ti3–Ge2 | 2.507 | 1 | 0.329 | 1.18 | 1.33 |
| Ti6–Ge9 | 2.563 | 1 | 0.314 | 1.20 | 1.36 |
| Ti2–Ge5 | 2.616 | 2 | 0.278 | 1.20 | 1.41 |
| Ti2–Ge9 | 2.623 | 4 | 0.299 | 1.23 | 1.39 |
| Ti2–Ge2 | 2.635 | 4 | 0.292 | 1.24 | 1.40 |
| Ti6–Ge5 | 2.640 | 4 | 0.292 | 1.24 | 1.40 |
| Ti4–Ge6 | 2.651 | 4 | 0.291 | 1.25 | 1.41 |
| Ti3–Ge5 | 2.653 | 4 | 0.287 | 1.22 | 1.43 |
| Ti4–Ge10 | 2.667 | 4 | 0.285 | 1.25 | 1.41 |
| Ti5–Ge8 | 2.703 | 2 | 0.274 | 1.24 | 1.46 |
| Ti5–Ge1 | 2.705 | 4 | 0.273 | 1.24 | 1.46 |
| Ti5–Ge11 | 2.713 | 2 | 0.277 | 1.25 | 1.47 |
| Ti1–Ge1 | 2.719 | 4 | 0.263 | 1.25 | 1.47 |
| Ti3–Ge3 | 2.720 | 2 | 0.273 | 1.25 | 1.47 |
| Ti1–Ge7 | 2.734 | 2 | 0.272 | 1.26 | 1.48 |
| Ti1–Ge8 | 2.752 | 2 | 0.258 | 1.27 | 1.49 |
| Ti4–Ge11 | 2.758 | 2 | 0.259 | 1.27 | 1.49 |
| Ti4–Ge8 | 2.772 | 4 | 0.251 | 1.28 | 1.50 |
| Ti4–Ge7 | 2.795 | 2 | 0.244 | 1.26 | 1.54 |
| Ti5–Ge4 | 2.819 | 2 | 0.229 | 1.30 | 1.52 |
| Ti2–Ge10 | 2.867 | 2 | 0.213 | 1.32 | 1.55 |
| Ti2–Ge6 | 2.926 | 2 | 0.200 | 1.35 | 1.58 |
| Ti4–Ge2 | 2.948 | 2 | 0.187 | 1.33 | 1.62 |
| Ti4–Ge9 | 3.072 | 2 | 0.160 | 1.38 | 1.69 |
| Ti6–Ge3 | 3.115 | 2 | 0.152 | 1.37 | 1.74 |
| Ti2–Ti3 | 3.209 | 4 | 0.162 | 1.60 | 1.60 |
| Ti2–Ti6 | 3.362 | 4 | 0.149 | 1.68 | 1.68 |
| Ti2–Ti4 | 3.438 | 4 | 0.129 | 1.68 | 1.75 |
| Ti4–Ti4 | 3.610 | 1 | 0.145 | 1.80 | 1.80 |
| Ti1–Ti5 | 3.622 | 2 | 0.135 | 1.96 | 1.67 |
| Ti4–Ti4 | 3.633 | 1 | 0.144 | 1.82 | 1.82 |
| Ti1–Ti1 | 3.673 | 1 | 0.133 | 1.84 | 1.84 |
| Ti5–Ti5 | 3.673 | 1 | 0.145 | 1.84 | 1.84 |
| Ba2–Ge3 | 3.262 | 4 | 0.147 | 1.63 | 1.63 |
| Ba1–Ge4 | 3.304 | 4 | 0.142 | 1.65 | 1.65 |
| Ba2–Ge4 | 3.594 | 4 | 0.088 | 1.76 | 1.83 |
| Ba1–Ge1 | 3.595 | 2 | 0.090 | 1.76 | 1.83 |
| Ba1–Ge3 | 3.621 | 4 | 0.085 | 1.77 | 1.85 |
| Ba2–Ge5 | 3.625 | 2 | 0.086 | 1.78 | 1.85 |
| Ba2–Ti6 | 4.040 | 2 | 0.067 | 1.94 | 2.10 |
| Ba1–Ti1 | 4.306 | 2 | 0.051 | 2.02 | 2.28 |
| Ba1–Ba1 | 3.673 | 1 | 0.055 | 1.84 | 1.84 |
| Ba2–Ba2 | 3.673 | 1 | 0.058 | 1.84 | 1.84 |
| Ba1–Ba2 | 3.865 | 2 | 0.044 | 1.93 | 1.93 |

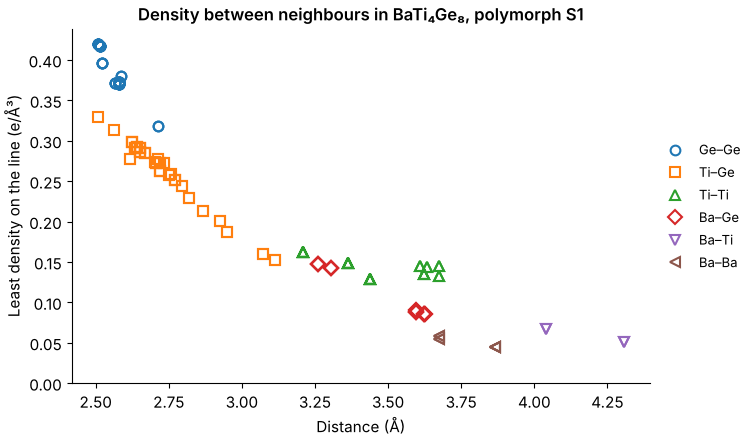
The least electron density on the straight line between each pair of neighbours, against their distance.

This is the density in e/Å³ along the densest contact of each pair of elements, against the share of the way from the first atom to the second.

| Share | Ge–Ge, 2.51 Å | Ti–Ge, 2.51 Å | Ti–Ti, 3.21 Å | Ba–Ge, 3.26 Å | Ba–Ti, 4.04 Å | Ba–Ba, 3.67 Å |
| --- | --- | --- | --- | --- | --- | --- |
| 0.15 | 23.4 | 9.7 | 6.76 | 11.6 | 4.27 | 6.56 |
| 0.20 | 6.64 | 5.98 | 2.78 | 3.17 | 1.65 | 2.17 |
| 0.25 | 2.16 | 2.96 | 1.03 | 1.59 | 0.796 | 1.13 |
| 0.30 | 0.979 | 1.37 | 0.429 | 0.894 | 0.354 | 0.56 |
| 0.35 | 0.624 | 0.671 | 0.242 | 0.481 | 0.161 | 0.264 |
| 0.40 | 0.498 | 0.408 | 0.184 | 0.266 | 0.0892 | 0.127 |
| 0.45 | 0.437 | 0.334 | 0.166 | 0.171 | 0.0686 | 0.0722 |
| 0.50 | 0.42 | 0.339 | 0.162 | 0.147 | 0.0673 | 0.0579 |
| 0.55 | 0.437 | 0.391 | 0.165 | 0.166 | 0.0737 | 0.0722 |
| 0.60 | 0.498 | 0.486 | 0.181 | 0.216 | 0.0843 | 0.127 |
| 0.65 | 0.624 | 0.646 | 0.237 | 0.302 | 0.103 | 0.264 |
| 0.70 | 0.978 | 1.02 | 0.421 | 0.449 | 0.149 | 0.56 |
| 0.75 | 2.16 | 2.21 | 1.02 | 0.746 | 0.307 | 1.13 |
| 0.80 | 6.64 | 6.66 | 2.76 | 1.81 | 0.964 | 2.17 |
| 0.85 | 23.4 | 23.4 | 6.73 | 7.51 | 3.42 | 6.56 |

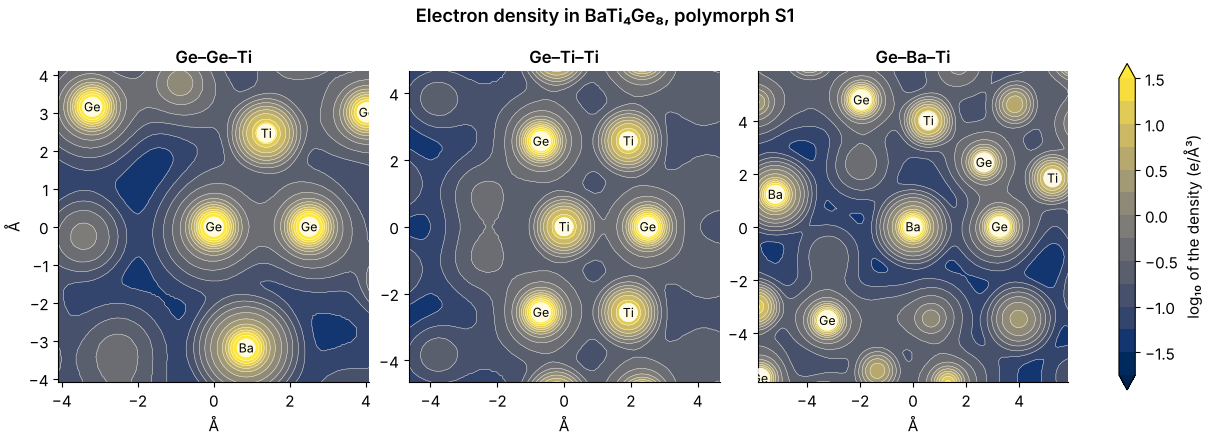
The density of all electrons in planes through Ge–Ge–Ti, Ge–Ti–Ti and Ge–Ba–Ti, with contours a quarter of a decade apart. Atoms within 0.35 Å of a plane are labelled.

The electron localisation function, ELF, is near 1 where electrons pair, 0.5 in a uniform gas, and near 0 between closed shells. It was found from the smooth valence orbitals on a grid of 24×48×112 points, so it is only qualitative near a nucleus, and means nothing inside the cores. These are its values along the same lines.

| Share | Ge–Ge | Ti–Ge | Ti–Ti | Ba–Ge | Ba–Ti | Ba–Ba |
| --- | --- | --- | --- | --- | --- | --- |
| 0.25 | 0.20 | 0.74 | 0.50 | 0.89 | 0.85 | 0.89 |
| 0.30 | 0.29 | 0.50 | 0.21 | 0.84 | 0.64 | 0.80 |
| 0.35 | 0.36 | 0.24 | 0.13 | 0.67 | 0.24 | 0.55 |
| 0.40 | 0.47 | 0.12 | 0.17 | 0.34 | 0.08 | 0.20 |
| 0.45 | 0.59 | 0.15 | 0.29 | 0.14 | 0.07 | 0.04 |
| 0.50 | 0.63 | 0.31 | 0.34 | 0.15 | 0.12 | 0.02 |
| 0.55 | 0.59 | 0.45 | 0.28 | 0.33 | 0.17 | 0.04 |
| 0.60 | 0.47 | 0.48 | 0.16 | 0.56 | 0.17 | 0.20 |
| 0.65 | 0.36 | 0.41 | 0.12 | 0.62 | 0.12 | 0.55 |
| 0.70 | 0.30 | 0.35 | 0.19 | 0.50 | 0.08 | 0.80 |
| 0.75 | 0.20 | 0.24 | 0.49 | 0.39 | 0.15 | 0.89 |

| Pair | Mean ELF where the density is least |
| --- | --- |
| Ge–Ge | 0.59 |
| Ti–Ge | 0.26 |
| Ti–Ti | 0.30 |
| Ba–Ge | 0.11 |
| Ba–Ti | 0.09 |
| Ba–Ba | 0.02 |

Its maxima above 0.6 that lie over 0.45 Å from every nucleus mark bonding pairs, lone pairs, or the closed outer shell of an anion or a cation. One this close to a heavy atom can lie inside its core. In a void with almost no density the function is unreliable. This is the highest beside each site.

| Nearest site | ELF | Fractional position | Distance (Å) | Next nearest | Its distance (Å) |
| --- | --- | --- | --- | --- | --- |
| Ba2 | 0.91 | 0.292 0.000 0.616 | 0.78 | Ge3 | 2.96 |
| Ba1 | 0.91 | 0.208 0.500 0.455 | 0.78 | Ge1 | 2.96 |
| Ti2 | 0.83 | 0.500 0.208 0.875 | 0.49 | Ge9 | 2.32 |
| Ti6 | 0.83 | 0.792 0.958 0.777 | 0.47 | Ge5 | 2.20 |
| Ti4 | 0.83 | 0.125 0.708 0.062 | 0.50 | Ge6 | 2.26 |
| Ti3 | 0.83 | 0.792 0.458 0.777 | 0.49 | Ge5 | 2.17 |
| Ti5 | 0.83 | 0.542 0.958 0.268 | 0.49 | Ge1 | 2.36 |
| Ti1 | 0.83 | 0.708 0.458 0.268 | 0.48 | Ge8 | 2.37 |
| Ge3 | 0.81 | 0.792 0.292 0.580 | 1.34 | Ba1 | 2.80 |
| Ge4 | 0.80 | 0.750 0.250 0.482 | 1.28 | Ba1 | 2.57 |
| Ge1 | 0.68 | 0.042 0.604 0.312 | 1.19 | Ti1 | 1.69 |
| Ge8 | 0.66 | 0.625 0.750 0.241 | 1.33 | Ti5 | 1.93 |
| Ge5 | 0.66 | 0.375 0.083 0.750 | 1.24 | Ti6 | 1.98 |
| Ge11 | 0.64 | 0.042 0.000 0.098 | 1.26 | Ti4 | 1.99 |
| Ge7 | 0.64 | 0.000 0.500 0.232 | 1.20 | Ti1 | 1.68 |
| Ge2 | 0.63 | 0.708 0.521 0.875 | 1.23 | Ti3 | 1.84 |
| Ge10 | 0.62 | 0.375 0.146 0.027 | 1.20 | Ti4 | 1.59 |
| Ge6 | 0.62 | 0.625 0.646 0.036 | 1.17 | Ti4 | 1.66 |
| Ge9 | 0.61 | 0.167 0.000 0.866 | 1.22 | Ti6 | 1.89 |

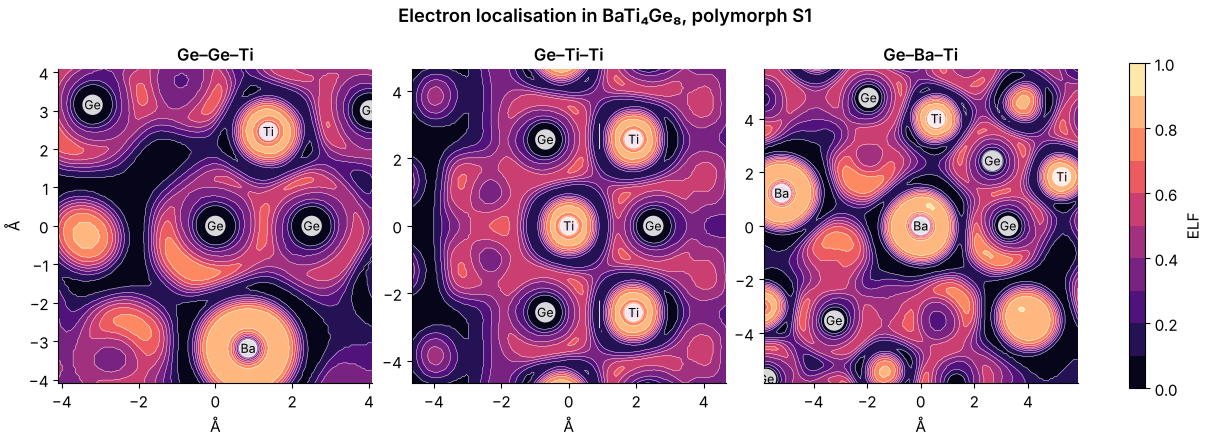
The electron localisation function of the valence electrons in planes through Ge–Ge–Ti, Ge–Ti–Ti and Ge–Ba–Ti. Atoms within 0.35 Å of a plane are labelled, and values inside their cores mean nothing. Any specks or ragged edges where the density is low are numerical noise.

VASP averages an electron's electrostatic energy in the smooth density over a small sphere round each nucleus. Between atoms of one element, a lower energy tends to bind the core electrons more tightly. It isn't a core level, which also feels exchange and correlation, and the true shape of the atom's own shells inside its sphere. So calculated core levels can split by more or less. These are VASP's values in eV, with the atoms in order of atomic number.

```
 average (electrostatic) potential at core
       1-103.2819       2-103.1835       3-102.9923       4-103.1508       5-102.8986
       6-103.1835       7-103.3016       8-103.1508       9 -32.8755      10 -33.2126
      11 -33.1651      12 -33.1237      13 -32.9509      14 -33.2462      15 -33.2001
      16 -33.2362      17 -32.8755      18 -33.1821      19 -33.1651      20 -33.1237
      21 -32.9509      22 -33.1547      23 -33.1479      24 -33.2362      25 -87.3921
      26 -87.1924
```

| Site | Energy at the core (eV) | Below the element's mean (eV) | Madelung potential of the Bader charges (V) |
| --- | --- | --- | --- |
| Ba1 | -87.392 | +0.10 | -5.94 |
| Ba2 | -87.192 | -0.10 | -5.74 |
| Ti1 | -103.282 | +0.14 | -12.54 |
| Ti2 | -103.183 | +0.04 | -8.97 |
| Ti3 | -102.992 | -0.15 | -9.67 |
| Ti4 | -103.151 | +0.01 | -13.03 |
| Ti5 | -102.899 | -0.24 | -14.04 |
| Ti6 | -103.302 | +0.16 | -8.65 |
| Ge1 | -32.876 | -0.24 | +4.69 |
| Ge2 | -33.213 | +0.10 | +12.58 |
| Ge3 | -33.165 | +0.05 | +4.13 |
| Ge4 | -33.124 | +0.01 | +3.24 |
| Ge5 | -32.951 | -0.16 | +10.99 |
| Ge6 | -33.246 | +0.13 | +5.84 |
| Ge7 | -33.200 | +0.08 | +1.19 |
| Ge8 | -33.236 | +0.12 | +1.08 |
| Ge9 | -33.182 | +0.07 | +12.15 |
| Ge10 | -33.155 | +0.04 | +6.64 |
| Ge11 | -33.148 | +0.03 | +1.17 |

The Madelung potentials are Ewald sums over point charges at the other nuclei. A higher one binds electrons more tightly, but it leaves out the atom's own charge and the shapes of its neighbours, so it need not follow small shifts. Their energy, E = ½ Σ qV, is -4.00 eV per atom with the Bader charges.
